# Thermal expansion and heat capacity: Ag4B2OF8, polymorph S38

The nominal charges in Ag4B2OF8 are Ag +1, B +3, O -2 and F -1.

The phonons here are calculated in the learned interatomic potential that was used for the structure search.

A harmonic crystal doesn't expand. A real one does because its frequencies change with strain, so that straining it can lower the phonons' free energy at the cost of some elastic energy. Two routes are taken. The first expands to first order about the static structure, which gives every direction. The second finds the least of the free energy over several volumes, which also gives the bulk modulus against temperature, but it keeps the static shape of the cell at each volume. Neither includes the change of frequency that the phonons' own amplitudes bring.

## Polymorph S38

The structure (P1, 30 atoms) was taken from DFT and relaxed again in the learned potential, since phonons need a structure at rest in the forces that are used. Its volume went from 12.241 to 12.813 Å³ per atom, a change of 4.7%, and the furthest that an atom moved within the cell was 0.550 Å. The conventional cell is then a = 6.817, b = 6.717 and c = 9.331 Å, with α = 96.5°, β = 96.1° and γ = 113.3°.

The force constants come from moving each of the 30 atoms of the primitive cell by ±0.02 Å along three axes, in a supercell of 3450 atoms. On a mesh of 10×10×6 wave vectors, which avoids Γ, the frequencies reach 36.86 THz and average 10.49 THz. The lowest is 0.11 THz, so none on this mesh is imaginary.

The softest interpolated modes were calculated again in supercells that hold their wave vectors, which are given in the conventional cell's reciprocal axes.

| q | Atoms in the supercell | Lowest mode as interpolated (THz) | Calculated directly (THz) |
| --- | --- | --- | --- |
| (−1/16, 1/8, −1/16) | 480 | 0.05i | 0.24 |
| (0, −1/8, 0) | 240 | 0.11i | 0.23 |

The mesh's modes are spread as follows, per atom of the crystal. Each mode is divided among the elements by their shares of its kinetic energy.

| Frequency (THz) | All | B | O | F | Ag |
| --- | --- | --- | --- | --- | --- |
| 0.00 to 1.23 | 0.2482 | 0.0034 | 0.0020 | 0.0500 | 0.1929 |
| 1.23 to 2.46 | 0.5276 | 0.0107 | 0.0077 | 0.1494 | 0.3598 |
| 2.46 to 3.69 | 0.3769 | 0.0149 | 0.0205 | 0.2150 | 0.1265 |
| 3.69 to 4.92 | 0.1807 | 0.0043 | 0.0094 | 0.1020 | 0.0649 |
| 4.92 to 6.14 | 0.1397 | 0.0039 | 0.0076 | 0.1072 | 0.0211 |
| 6.14 to 7.37 | 0.0724 | 0.0004 | 0.0006 | 0.0631 | 0.0083 |
| 7.37 to 8.60 | 0.1212 | 0.0007 | 0.0006 | 0.1076 | 0.0124 |
| 8.60 to 9.83 | 0.2814 | 0.0062 | 0.0003 | 0.2650 | 0.0099 |
| 9.83 to 11.06 | 0.0519 | 0.0005 | 0.0001 | 0.0478 | 0.0035 |
| 11.06 to 12.29 | 0.0667 | 0.0009 | 0.0134 | 0.0523 | 0.0001 |
| 12.29 to 13.52 | 0.0171 | 0.0008 | 0.0019 | 0.0143 | 0.0001 |
| 13.52 to 14.75 | 0.1370 | 0.0106 | 0.0063 | 0.1199 | 0.0002 |
| 14.75 to 15.98 | 0.0459 | 0.0037 | 0.0000 | 0.0421 | 0.0000 |
| 15.98 to 17.21 | 0.0667 | 0.0024 | 0.0240 | 0.0403 | 0.0000 |
| 17.21 to 18.43 | 0.0667 | 0.0104 | 0.0111 | 0.0452 | 0.0000 |
| 18.43 to 19.66 | 0.0667 | 0.0042 | 0.0177 | 0.0446 | 0.0001 |
| 22.12 to 23.35 | 0.0667 | 0.0007 | 0.0228 | 0.0431 | 0.0001 |
| 23.35 to 24.58 | 0.0647 | 0.0150 | 0.0119 | 0.0377 | 0.0000 |
| 24.58 to 25.81 | 0.0020 | 0.0004 | 0.0004 | 0.0011 | 0.0000 |
| 28.27 to 29.49 | 0.0810 | 0.0661 | 0.0004 | 0.0145 | 0.0000 |
| 29.49 to 30.72 | 0.1030 | 0.0823 | 0.0018 | 0.0189 | 0.0000 |
| 30.72 to 31.95 | 0.0171 | 0.0133 | 0.0006 | 0.0031 | 0.0000 |
| 31.95 to 33.18 | 0.0614 | 0.0494 | 0.0031 | 0.0090 | 0.0000 |
| 33.18 to 34.41 | 0.0317 | 0.0256 | 0.0035 | 0.0026 | 0.0000 |
| 34.41 to 35.64 | 0.0853 | 0.0571 | 0.0245 | 0.0037 | 0.0000 |
| 35.64 to 36.87 | 0.0204 | 0.0122 | 0.0076 | 0.0006 | 0.0000 |

### Heat capacity and entropy

With x = hν/kT, a mode adds k·x²eˣ/(eˣ − 1)² to the heat capacity, k[x/(eˣ − 1) − ln(1 − e⁻ˣ)] to the entropy, and hν/2 + kT ln(1 − e⁻ˣ) to the free energy. These are averaged over the mesh, and given per atom. The mean square frequency is 216.29 THz², which corresponds to a Debye temperature of (h/k)·√(5⟨ν²⟩/3) = 911 K.

| T (K) | Free energy (meV) | Energy (meV) | Entropy (k) | Cv (k) | Cv (J/(g K)) |
| --- | --- | --- | --- | --- | --- |
| 0 | 65.07 | 65.07 | 0.0000 | 0.0000 | 0.0000 |
| 30 | 64.77 | 65.66 | 0.3436 | 0.5725 | 0.1150 |
| 40 | 64.39 | 66.24 | 0.5364 | 0.7698 | 0.1546 |
| 50 | 63.84 | 66.97 | 0.7258 | 0.9282 | 0.1864 |
| 75 | 61.80 | 69.31 | 1.1614 | 1.2220 | 0.2454 |
| 100 | 58.88 | 72.18 | 1.5440 | 1.4393 | 0.2890 |
| 125 | 55.18 | 75.48 | 1.8845 | 1.6133 | 0.3240 |
| 150 | 50.78 | 79.11 | 2.1917 | 1.7572 | 0.3529 |
| 200 | 40.15 | 87.20 | 2.7299 | 1.9842 | 0.3984 |
| 250 | 27.37 | 96.14 | 3.1921 | 2.1580 | 0.4333 |
| 300 | 12.72 | 105.74 | 3.5982 | 2.2963 | 0.4611 |
| 350 | −3.58 | 115.88 | 3.9609 | 2.4080 | 0.4835 |
| 400 | −21.36 | 126.46 | 4.2886 | 2.4986 | 0.5017 |
| 450 | −40.49 | 137.39 | 4.5873 | 2.5723 | 0.5165 |
| 500 | −60.86 | 148.61 | 4.8615 | 2.6325 | 0.5286 |
| 600 | −104.91 | 171.71 | 5.3500 | 2.7227 | 0.5467 |
| 700 | −152.88 | 195.45 | 5.7747 | 2.7850 | 0.5592 |
| 800 | −204.29 | 219.65 | 6.1496 | 2.8292 | 0.5681 |
| 900 | −258.75 | 244.18 | 6.4848 | 2.8615 | 0.5746 |
| 1000 | −315.96 | 268.95 | 6.7876 | 2.8857 | 0.5795 |

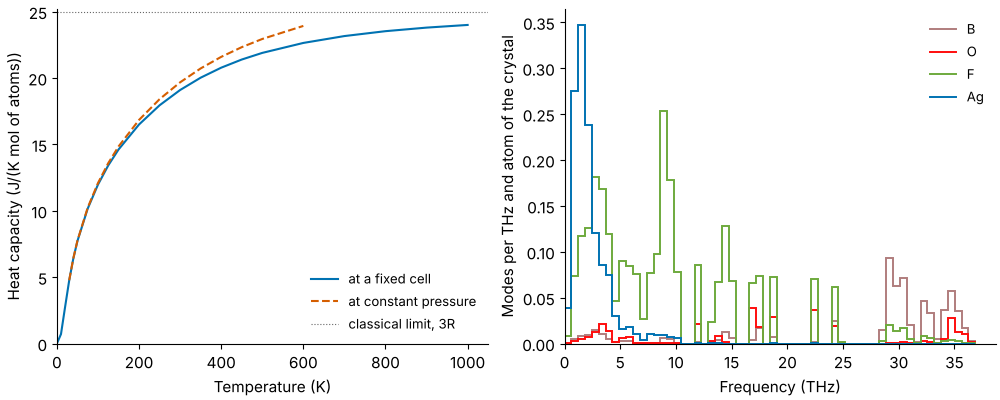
The lattice's heat capacity in S38 (left), and the density of the phonons from which it comes, divided among the elements by their shares of each mode's kinetic energy (right). The curve at constant pressure ends before the strain from warming passes 1.7% in the mean or 3% in one direction.

### Stiffness

The cell was strained by ±0.6% in each of the six Voigt directions, with shears as engineering strains, and its atoms were relaxed each time. x, y and z are the Cartesian axes in which the conventional cell's unit vectors are a = (0.397, −0.918, 0.002), b = (−1.000, −0.001, 0.001), c = (0.112, 0.162, −0.980). Stresses are in GPa, and positive in tension.

| Strain | xx | yy | zz | yz | xz | xy | Energy (meV/atom) | Largest shift (Å) |
| --- | --- | --- | --- | --- | --- | --- | --- | --- |
| +xx | 0.331 | 0.193 | 0.218 | 0.004 | 0.000 | −0.011 | 0.082 | 0.036 |
| −xx | −0.359 | −0.200 | −0.227 | −0.002 | −0.001 | 0.012 | 0.085 | 0.042 |
| +yy | 0.195 | 0.306 | 0.200 | −0.002 | −0.001 | 0.003 | 0.076 | 0.029 |
| −yy | −0.202 | −0.329 | −0.207 | 0.001 | 0.001 | −0.005 | 0.080 | 0.029 |
| +zz | 0.224 | 0.200 | 0.414 | −0.002 | −0.002 | −0.015 | 0.103 | 0.033 |
| −zz | −0.227 | −0.208 | −0.445 | 0.000 | 0.002 | 0.013 | 0.106 | 0.031 |
| +yz | 0.001 | −0.001 | −0.004 | 0.035 | −0.006 | −0.001 | 0.008 | 0.016 |
| −yz | 0.001 | 0.001 | 0.001 | −0.036 | 0.007 | 0.001 | 0.011 | 0.016 |
| +xz | 0.001 | −0.002 | −0.004 | −0.006 | 0.046 | 0.001 | 0.011 | 0.009 |
| −xz | −0.003 | 0.000 | 0.000 | 0.006 | −0.045 | −0.001 | 0.011 | 0.009 |
| +xy | −0.005 | 0.004 | −0.013 | −0.001 | 0.002 | 0.064 | 0.015 | 0.016 |
| −xy | 0.011 | −0.003 | 0.017 | 0.000 | −0.001 | −0.063 | 0.017 | 0.019 |

Each column of the stiffness is the difference between two such stresses over 0.012. So C₁₁ = (0.331 − (−0.359))/0.012 = 57.5 GPa. Making the matrix symmetric and giving it the relaxed structure's symmetry changes no entry by more than 0.3 GPa.

| C (GPa) | xx | yy | zz | yz | xz | xy |
| --- | --- | --- | --- | --- | --- | --- |
| xx | 57.5 | 32.9 | 37.3 | 0.3 | 0.2 | −1.6 |
| yy | 32.9 | 52.9 | 33.9 | −0.2 | −0.2 | 0.6 |
| zz | 37.3 | 33.9 | 71.6 | −0.3 | −0.3 | −2.4 |
| yz | 0.3 | −0.2 | −0.3 | 5.9 | −1.0 | −0.1 |
| xz | 0.2 | −0.2 | −0.3 | −1.0 | 7.6 | 0.2 |
| xy | −1.6 | 0.6 | −2.4 | −0.1 | 0.2 | 10.6 |

Its least eigenvalue is 5.4 GPa, so it resists every strain. Its inverse is the compliance S, and one over the sum of S's upper left nine entries is the static bulk modulus under even pressure, 42.3 GPa.

### Grüneisen parameters

The force constants were calculated again in each of the twelve strained cells. A mode with eigenvector e and angular frequency ω then has γᵢ = −⟨e|∂D/∂εᵢ|e⟩/(2ω²) = −∂ln ω/∂εᵢ, where D is the dynamical matrix, and its volume parameter is the mean of γ along x, y and z. The optical modes at Γ are these. Modes within 0.005 THz share their mean. No separate long-range electric term is added to the phonons, so the splitting of longitudinal from transverse optical modes is missing at Γ and rough near it.

| Mode | THz | Mostly | γ xx | γ yy | γ zz | γ volume |
| --- | --- | --- | --- | --- | --- | --- |
| 4 | 0.49 | Ag 88% | −11.10 | −9.68 | 7.12 | −4.55 |
| 5 | 0.85 | Ag 82% | −3.67 | −0.44 | 4.00 | −0.04 |
| 6 | 0.92 | Ag 72% | −2.73 | 0.98 | −0.53 | −0.76 |
| 7 | 0.96 | Ag 81% | 0.16 | −0.16 | 4.17 | 1.39 |
| 8 | 1.01 | Ag 82% | 1.04 | 0.68 | 0.70 | 0.81 |
| 9 | 1.19 | Ag 61% | −1.28 | −3.14 | 0.85 | −1.19 |
| 10 | 1.34 | Ag 70% | 0.42 | 0.27 | 1.42 | 0.70 |
| 11 | 1.46 | Ag 55% | 6.17 | 2.79 | −0.03 | 2.97 |
| 12 | 1.50 | Ag 74% | 0.05 | 0.76 | 1.77 | 0.86 |
| 13 | 1.52 | Ag 81% | −0.41 | −1.13 | −0.72 | −0.75 |
| 14 | 1.59 | Ag 75% | 0.39 | 1.97 | −0.37 | 0.66 |
| 15 | 1.65 | Ag 86% | −0.27 | 0.91 | −0.66 | 0.00 |
| 16 | 1.70 | Ag 68% | 3.45 | 1.47 | 2.47 | 2.47 |
| 17 | 1.71 | Ag 76% | 0.48 | 1.30 | 0.26 | 0.68 |
| 18 | 1.81 | Ag 62% | 0.35 | 1.22 | 0.93 | 0.83 |
| 19 | 1.90 | Ag 64% | 2.36 | 2.49 | 1.63 | 2.16 |
| 20 | 2.05 | Ag 73% | 1.71 | 2.21 | 1.45 | 1.79 |
| 21 | 2.10 | F 50% | 0.81 | 1.01 | 2.55 | 1.46 |
| 22 | 2.18 | Ag 53% | 2.43 | 1.42 | 2.21 | 2.02 |
| 23 | 2.33 | Ag 78% | 1.00 | 2.00 | 2.25 | 1.75 |
| 24 | 2.38 | F 60% | 5.55 | 5.22 | 2.06 | 4.27 |
| 25 | 2.48 | Ag 52% | 1.49 | 0.72 | 1.14 | 1.12 |
| 26 | 2.60 | F 55% | 3.50 | 1.63 | 0.57 | 1.90 |
| 27 | 2.80 | Ag 46% | 1.90 | 2.62 | 0.78 | 1.77 |
| 28 | 2.89 | F 58% | 4.45 | 3.10 | 2.26 | 3.27 |
| 29 | 3.01 | F 63% | 3.21 | 2.44 | 2.07 | 2.57 |
| 30 | 3.06 | F 68% | 3.07 | 2.96 | 2.53 | 2.85 |
| 31 | 3.23 | F 69% | 2.42 | 4.28 | 1.61 | 2.77 |
| 32 | 3.33 | F 64% | 1.40 | 1.66 | 0.93 | 1.33 |
| 33 | 3.54 | F 50% | 1.90 | 1.92 | 1.49 | 1.77 |
| 34 | 3.59 | F 49% | 2.35 | 1.52 | 2.00 | 1.96 |
| 35 | 3.67 | F 69% | 1.00 | 1.91 | 2.79 | 1.90 |
| 36 | 3.95 | F 72% | 3.25 | 1.15 | 1.83 | 2.08 |
| 37 | 4.08 | Ag 57% | 1.11 | 1.06 | 2.56 | 1.57 |
| 38 | 4.18 | Ag 58% | 1.83 | 1.72 | 1.92 | 1.82 |
| 39 | 4.25 | F 61% | 1.58 | 1.38 | 2.49 | 1.81 |
| 40 | 4.44 | F 64% | 1.19 | 1.54 | 2.38 | 1.70 |
| 41 | 5.12 | F 92% | −1.55 | −0.04 | 3.71 | 0.71 |
| 42 | 5.44 | F 59% | 0.68 | 0.72 | 1.80 | 1.07 |
| 43 | 5.59 | F 81% | 0.20 | 0.05 | 2.45 | 0.90 |
| 44 | 5.81 | F 80% | 0.35 | −0.76 | 1.96 | 0.52 |
| 45 | 5.91 | F 75% | 0.50 | 0.76 | 2.11 | 1.12 |
| 46 | 6.57 | F 86% | −0.10 | −0.73 | 2.18 | 0.45 |
| 47 | 7.46 | F 89% | 0.22 | −0.41 | 3.37 | 1.06 |
| 48 | 7.77 | F 87% | 1.13 | 0.26 | 3.04 | 1.48 |
| 49 | 8.03 | F 93% | 3.57 | 2.92 | 0.67 | 2.38 |
| 50 | 8.22 | F 90% | 1.22 | 0.14 | 3.12 | 1.50 |
| 51 | 8.73 | F 95% | 0.83 | 0.26 | 1.15 | 0.75 |
| 52 | 8.83 | F 96% | 0.99 | 0.62 | 0.50 | 0.70 |
| 53 | 8.89 | F 92% | 1.36 | 1.03 | 1.85 | 1.41 |
| 54 | 9.04 | F 93% | 1.78 | 1.18 | 1.02 | 1.33 |
| 55 | 9.12 | F 96% | 0.38 | 0.42 | 0.44 | 0.42 |
| 56 | 9.25 | F 96% | 1.23 | 1.20 | 0.08 | 0.83 |
| 57 | 9.33 | F 92% | 2.46 | 1.87 | 0.92 | 1.75 |
| 58 | 9.52 | F 95% | 1.26 | 1.32 | 0.49 | 1.02 |
| 59 | 9.71 | F 95% | 1.15 | 1.30 | 0.65 | 1.03 |
| 60 | 10.11 | F 93% | 2.89 | 2.24 | 0.56 | 1.89 |
| 61 | 11.87 | F 80% | 0.32 | 0.19 | 0.22 | 0.24 |
| 62 | 12.11 | F 79% | 0.34 | 0.15 | 0.25 | 0.25 |
| 63 | 13.56 | F 84% | 0.26 | 0.36 | 0.39 | 0.34 |
| 64 | 13.79 | F 82% | 0.14 | 0.31 | 0.29 | 0.25 |
| 65 | 14.45 | F 89% | 0.11 | 0.19 | 0.29 | 0.20 |
| 66 | 14.49 | F 90% | 0.10 | 0.26 | 0.30 | 0.22 |
| 67 | 14.77 | F 91% | 0.19 | 0.12 | 0.18 | 0.17 |
| 68 | 14.81 | F 92% | 0.23 | 0.13 | 0.22 | 0.19 |
| 69 | 16.75 | F 60% | 0.19 | 0.14 | 0.16 | 0.16 |
| 70 | 16.94 | F 60% | 0.19 | 0.15 | 0.21 | 0.18 |
| 71 | 17.24 | F 67% | 0.04 | 0.07 | 0.03 | 0.05 |
| 72 | 17.28 | F 67% | 0.05 | 0.06 | 0.05 | 0.05 |
| 73 | 18.87 | F 67% | 0.09 | 0.25 | 0.30 | 0.21 |
| 74 | 18.88 | F 67% | 0.09 | 0.25 | 0.32 | 0.22 |
| 75 | 22.22 | F 65% | 0.30 | 0.26 | 0.43 | 0.33 |
| 76 | 22.27 | F 64% | 0.25 | 0.24 | 0.40 | 0.30 |
| 77 | 24.20 | F 59% | 0.13 | 0.18 | 0.22 | 0.17 |
| 78 | 24.26 | F 58% | 0.15 | 0.18 | 0.23 | 0.19 |
| 79 | 28.91 | B 81% | 0.29 | 0.16 | 0.36 | 0.27 |
| 80 | 28.98 | B 82% | 0.20 | 0.07 | 0.37 | 0.21 |
| 81 | 29.26 | B 81% | 0.35 | 0.09 | 0.39 | 0.28 |
| 82 | 29.48 | B 81% | 0.25 | 0.09 | 0.39 | 0.24 |
| 83 | 30.08 | B 80% | 0.05 | 0.26 | 0.22 | 0.18 |
| 84 | 30.13 | B 80% | −0.09 | 0.07 | 0.13 | 0.04 |
| 85 | 32.41 | B 80% | −0.09 | 0.24 | 0.04 | 0.06 |
| 86 | 33.04 | B 81% | 0.10 | 0.27 | 0.09 | 0.15 |
| 87 | 34.57 | B 67% | 0.11 | 0.42 | 0.01 | 0.18 |
| 88 | 34.60 | B 66% | 0.14 | 0.29 | −0.03 | 0.13 |
| 89 | 34.67 | B 61% | 0.15 | 0.50 | 0.04 | 0.23 |
| 90 | 34.79 | B 77% | 0.31 | 0.27 | 0.04 | 0.21 |

Over the whole mesh, with the branches numbered by frequency at each wave vector:

| Branch | Range (THz) | Mean γ | Its standard deviation | Heat capacity at 300 K (k) | Mostly |
| --- | --- | --- | --- | --- | --- |
| 1 | 0.11 to 0.75 | 0.48 | 2.03 | 0.999 | Ag 82% |
| 2 | 0.20 to 0.85 | 0.77 | 1.64 | 0.999 | Ag 77% |
| 3 | 0.40 to 0.93 | 0.54 | 1.33 | 0.999 | Ag 79% |
| 4 | 0.50 to 1.03 | 0.80 | 1.35 | 0.998 | Ag 79% |
| 5 | 0.74 to 1.09 | 1.01 | 1.06 | 0.998 | Ag 79% |
| 6 | 0.84 to 1.15 | 1.14 | 1.21 | 0.998 | Ag 76% |
| 7 | 0.92 to 1.24 | 1.41 | 1.07 | 0.997 | Ag 76% |
| 8 | 1.00 to 1.33 | 1.46 | 0.96 | 0.997 | Ag 72% |
| 9 | 1.16 to 1.42 | 1.25 | 0.99 | 0.996 | Ag 72% |
| 10 | 1.31 to 1.48 | 1.51 | 0.77 | 0.996 | Ag 72% |
| 11 | 1.37 to 1.55 | 1.49 | 0.85 | 0.995 | Ag 71% |
| 12 | 1.46 to 1.63 | 1.54 | 0.64 | 0.995 | Ag 73% |
| 13 | 1.52 to 1.69 | 1.49 | 0.61 | 0.995 | Ag 74% |
| 14 | 1.57 to 1.76 | 1.60 | 0.64 | 0.994 | Ag 72% |
| 15 | 1.64 to 1.83 | 1.48 | 0.71 | 0.994 | Ag 73% |
| 16 | 1.68 to 1.91 | 1.48 | 0.64 | 0.993 | Ag 74% |
| 17 | 1.71 to 1.96 | 1.40 | 0.54 | 0.993 | Ag 75% |
| 18 | 1.81 to 2.04 | 1.38 | 0.39 | 0.992 | Ag 73% |
| 19 | 1.85 to 2.13 | 1.42 | 0.39 | 0.991 | Ag 71% |
| 20 | 1.94 to 2.26 | 1.61 | 0.36 | 0.991 | Ag 67% |
| 21 | 2.05 to 2.32 | 1.71 | 0.43 | 0.990 | Ag 60% |
| 22 | 2.15 to 2.41 | 1.82 | 0.41 | 0.989 | Ag 53% |
| 23 | 2.25 to 2.52 | 2.10 | 0.59 | 0.988 | Ag 46% |
| 24 | 2.33 to 2.64 | 2.34 | 0.51 | 0.987 | F 48% |
| 25 | 2.48 to 2.73 | 2.29 | 0.53 | 0.986 | F 54% |
| 26 | 2.55 to 2.81 | 2.20 | 0.41 | 0.985 | F 55% |
| 27 | 2.62 to 2.93 | 2.10 | 0.39 | 0.984 | F 54% |
| 28 | 2.73 to 3.05 | 2.25 | 0.41 | 0.982 | F 58% |
| 29 | 2.82 to 3.14 | 2.10 | 0.42 | 0.981 | F 59% |
| 30 | 2.96 to 3.21 | 1.94 | 0.36 | 0.980 | F 58% |
| 31 | 3.02 to 3.34 | 2.03 | 0.33 | 0.979 | F 57% |
| 32 | 3.13 to 3.41 | 1.97 | 0.36 | 0.977 | F 61% |
| 33 | 3.31 to 3.54 | 1.88 | 0.39 | 0.976 | F 60% |
| 34 | 3.40 to 3.71 | 1.92 | 0.37 | 0.974 | F 59% |
| 35 | 3.51 to 3.84 | 1.89 | 0.38 | 0.972 | F 58% |
| 36 | 3.66 to 3.96 | 1.91 | 0.35 | 0.970 | F 65% |
| 37 | 3.79 to 4.13 | 1.91 | 0.26 | 0.968 | Ag 46% |
| 38 | 4.04 to 4.26 | 2.02 | 0.29 | 0.964 | F 49% |
| 39 | 4.19 to 4.47 | 2.01 | 0.17 | 0.961 | F 66% |
| 40 | 4.26 to 4.66 | 1.90 | 0.14 | 0.958 | F 55% |
| 41 | 5.05 to 5.34 | 1.01 | 0.17 | 0.945 | F 75% |
| 42 | 5.14 to 5.68 | 0.86 | 0.20 | 0.940 | F 81% |
| 43 | 5.27 to 5.94 | 0.75 | 0.21 | 0.936 | F 82% |
| 44 | 5.74 to 6.10 | 1.04 | 0.16 | 0.930 | F 69% |
| 45 | 5.91 to 6.78 | 0.32 | 0.29 | 0.917 | F 84% |
| 46 | 6.45 to 6.95 | 0.34 | 0.17 | 0.910 | F 88% |
| 47 | 7.15 to 7.75 | 1.27 | 0.14 | 0.890 | F 88% |
| 48 | 7.25 to 7.81 | 1.41 | 0.16 | 0.885 | F 86% |
| 49 | 8.05 to 8.40 | 1.75 | 0.37 | 0.866 | F 90% |
| 50 | 8.24 to 8.60 | 1.68 | 0.44 | 0.862 | F 90% |
| 51 | 8.62 to 8.83 | 1.24 | 0.31 | 0.853 | F 93% |
| 52 | 8.75 to 8.98 | 0.99 | 0.35 | 0.848 | F 95% |
| 53 | 8.86 to 9.08 | 0.92 | 0.23 | 0.844 | F 95% |
| 54 | 9.03 to 9.18 | 0.96 | 0.38 | 0.841 | F 94% |
| 55 | 9.11 to 9.23 | 0.73 | 0.21 | 0.838 | F 95% |
| 56 | 9.22 to 9.34 | 1.04 | 0.33 | 0.835 | F 94% |
| 57 | 9.29 to 9.53 | 1.05 | 0.31 | 0.830 | F 94% |
| 58 | 9.37 to 9.64 | 1.13 | 0.35 | 0.827 | F 94% |
| 59 | 9.60 to 10.06 | 1.57 | 0.18 | 0.817 | F 92% |
| 60 | 10.05 to 10.37 | 1.69 | 0.12 | 0.804 | F 92% |
| 61 | 11.74 to 11.88 | 0.24 | 0.02 | 0.749 | F 79% |
| 62 | 11.92 to 12.11 | 0.25 | 0.01 | 0.742 | F 78% |
| 63 | 13.47 to 13.60 | 0.29 | 0.02 | 0.687 | F 83% |
| 64 | 13.58 to 13.80 | 0.26 | 0.02 | 0.682 | F 83% |
| 65 | 14.45 to 14.60 | 0.21 | 0.01 | 0.650 | F 89% |
| 66 | 14.49 to 14.70 | 0.19 | 0.02 | 0.647 | F 89% |
| 67 | 14.68 to 14.78 | 0.18 | 0.01 | 0.642 | F 91% |
| 68 | 14.81 to 14.88 | 0.18 | 0.01 | 0.638 | F 92% |
| 69 | 16.75 to 16.85 | 0.17 | 0.00 | 0.566 | F 61% |
| 70 | 16.92 to 16.95 | 0.19 | 0.01 | 0.561 | F 60% |
| 71 | 17.24 to 17.38 | 0.06 | 0.01 | 0.548 | F 67% |
| 72 | 17.27 to 17.45 | 0.07 | 0.01 | 0.546 | F 68% |
| 73 | 18.69 to 18.88 | 0.21 | 0.01 | 0.496 | F 67% |
| 74 | 18.75 to 18.97 | 0.21 | 0.00 | 0.493 | F 67% |
| 75 | 22.19 to 22.23 | 0.33 | 0.00 | 0.383 | F 65% |
| 76 | 22.24 to 22.29 | 0.31 | 0.00 | 0.382 | F 64% |
| 77 | 24.20 to 24.38 | 0.18 | 0.00 | 0.323 | F 59% |
| 78 | 24.25 to 24.72 | 0.19 | 0.00 | 0.320 | F 58% |
| 79 | 28.77 to 29.10 | 0.27 | 0.01 | 0.214 | B 82% |
| 80 | 28.97 to 29.24 | 0.23 | 0.02 | 0.211 | B 82% |
| 81 | 29.25 to 29.88 | 0.27 | 0.04 | 0.201 | B 81% |
| 82 | 29.43 to 30.29 | 0.20 | 0.04 | 0.195 | B 81% |
| 83 | 30.08 to 30.77 | 0.14 | 0.04 | 0.186 | B 79% |
| 84 | 30.13 to 31.43 | 0.11 | 0.05 | 0.181 | B 79% |
| 85 | 31.90 to 33.06 | 0.10 | 0.03 | 0.153 | B 80% |
| 86 | 32.08 to 33.69 | 0.14 | 0.04 | 0.148 | B 80% |
| 87 | 34.10 to 34.60 | 0.17 | 0.01 | 0.126 | B 78% |
| 88 | 34.42 to 34.77 | 0.19 | 0.02 | 0.122 | B 66% |
| 89 | 34.67 to 35.35 | 0.20 | 0.03 | 0.116 | B 66% |
| 90 | 34.82 to 36.86 | 0.19 | 0.02 | 0.108 | B 65% |

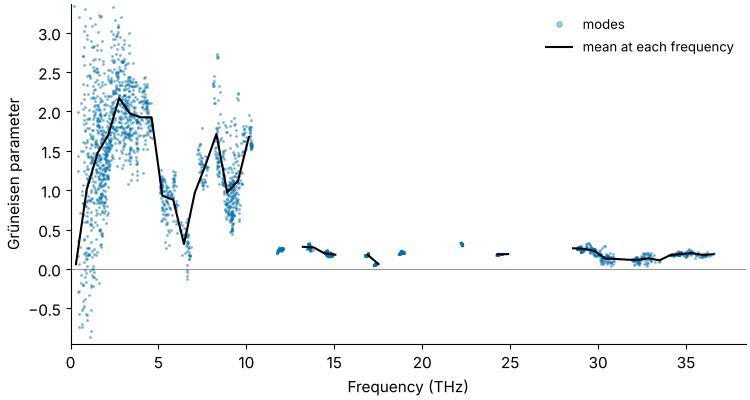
The volume Grüneisen parameters of 2,500 modes of S38 picked at random from the mesh, of which 25 lie outside the plot. A positive one softens as the crystal swells. Modes with a negative one hold 3.1% of the heat capacity at 300 K.

### Expansion to first order

Warming at a fixed cell builds up a thermal pressure, positive in compression, whose slope with temperature is Σ c·γᵢ/V over the modes, where c is a mode's heat capacity. Letting the cell yield turns that into α = S·Σ c·γ/V. At 300 K, Cv = 2.2963 k per atom and V = 12.813 Å³ per atom, so Cv/V = 2.4743 MPa/K.

| Direction | γ, weighted by heat capacity | Thermal pressure's slope (MPa/K) | α (10⁻⁶/K) |
| --- | --- | --- | --- |
| xx | 1.307 | 3.235 | 33.45 |
| yy | 1.057 | 2.615 | 12.70 |
| zz | 1.370 | 3.389 | 24.64 |
| yz | −0.074 | −0.183 | −21.92 |
| xz | 0.159 | 0.393 | 49.03 |
| xy | 0.040 | 0.099 | 18.34 |

The first three add up to a volume coefficient of 70.8×10⁻⁶/K, and the shears are engineering strains. The tensor's principal values are −6.5, 23.3, 54.0×10⁻⁶/K. Zero-point motion alone swells the static cell by 0.95% in volume. The heat capacity at constant pressure adds T·V·α·C·α, which is 0.0696 k per atom at 300 K.

| T (K) | γ = αBV/Cv | α along a (10⁻⁶/K) | along b | along c | α volume | Volume over the static one (%) | Cp (J/(K mol of atoms)) |
| --- | --- | --- | --- | --- | --- | --- | --- |
| 30 | 1.360 | −6.73 | 12.94 | 5.47 | 19.85 | 0.975 | 4.768 |
| 40 | 1.455 | −4.28 | 17.36 | 6.80 | 28.55 | 0.999 | 6.418 |
| 50 | 1.493 | −2.18 | 20.28 | 8.44 | 35.35 | 1.031 | 7.748 |
| 75 | 1.497 | 1.33 | 24.28 | 12.66 | 46.63 | 1.135 | 10.231 |
| 100 | 1.462 | 3.55 | 26.67 | 15.85 | 53.66 | 1.261 | 12.085 |
| 125 | 1.422 | 5.14 | 28.47 | 17.98 | 58.48 | 1.401 | 13.585 |
| 150 | 1.382 | 6.32 | 29.84 | 19.42 | 61.92 | 1.552 | 14.838 |
| 200 | 1.312 | 7.86 | 31.67 | 21.18 | 66.36 | 1.874 | 16.841 |
| 250 | 1.255 | 8.79 | 32.75 | 22.19 | 69.04 | 2.213 | 18.403 |
| 300 | 1.209 | 9.39 | 33.41 | 22.86 | 70.80 | 2.563 | 19.671 |
| 350 | 1.173 | 9.80 | 33.85 | 23.32 | 72.04 | 2.920 | 20.718 |
| 400 | 1.145 | 10.10 | 34.15 | 23.64 | 72.95 | 3.282 | 21.589 |
| 450 | 1.123 | 10.33 | 34.36 | 23.89 | 73.64 | 3.649 | 22.319 |
| 500 | 1.105 | 10.51 | 34.51 | 24.07 | 74.17 | 4.019 | 22.936 |
| 600 | 1.079 | 10.76 | 34.72 | 24.32 | 74.93 | 4.764 | 23.919 |

Under 30 K the mesh is too coarse for the few modes that count. By 700 K the strain from warming has passed 1.7% in the mean or 3% in one direction, and a theory of first order gives no value.

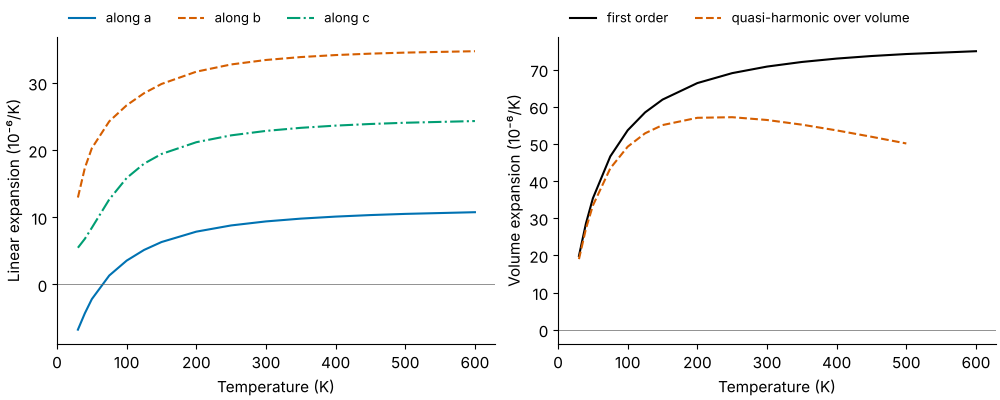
The coefficients of thermal expansion of S38, along the conventional cell's axes to first order (left) and of its volume (right). The first-order curves end before the strain from warming passes 1.7% in the mean or 3% in one direction. The quasi-harmonic curve ends where its least free energy leaves the volumes in the fit, or at 1,000 K.

### The quasi-harmonic approximation over volume

At each of these volumes the cell's shape and the atoms were relaxed in the static potential, and the phonons were calculated again. Energies are in meV per atom, the static one being measured from the static minimum.

| Change (%) | Volume (Å³/atom) | Static energy | Static pressure (GPa) | Lowest mode (THz) | Mean (THz) | Phonons' free energy at 0 K | 300 K | 600 K | 900 K | In the fit |
| --- | --- | --- | --- | --- | --- | --- | --- | --- | --- | --- |
| −3.5 | 12.365 | 2.25 | 1.682 | 0.06 | 10.689 | 66.31 | 16.09 | −98.64 | −249.50 | no |
| −2.0 | 12.557 | 0.71 | 0.904 | 0.12i | 10.595 | 65.73 | 14.34 | −101.91 | −254.34 | no |
| −1.0 | 12.685 | 0.17 | 0.436 | 0.12 | 10.544 | 65.41 | 13.70 | −103.07 | −256.03 | yes |
| 0.0 | 12.813 | 0.00 | 0.000 | 0.11 | 10.489 | 65.07 | 12.74 | −104.87 | −258.70 | yes |
| 1.0 | 12.941 | 0.16 | −0.404 | 0.10 | 10.439 | 64.76 | 11.92 | −106.38 | −260.92 | yes |
| 2.0 | 13.069 | 0.64 | −0.779 | 0.09 | 10.392 | 64.47 | 11.15 | −107.82 | −263.05 | yes |
| 3.5 | 13.262 | 1.88 | −1.276 | 0.06 | 10.329 | 64.08 | 10.09 | −109.79 | −265.96 | yes |
| 5.0 | 13.454 | 3.66 | −1.686 | 0.10i | 10.272 | 63.72 | 8.98 | −111.89 | −269.06 | no |
| 7.0 | 13.710 | 6.68 | −2.049 | 0.10i | 10.220 | 63.40 | 7.72 | −114.28 | −272.61 | no |
| 9.5 | 14.030 | 9.76 | −1.071 | 0.19i | 10.380 | 64.39 | 8.79 | −112.55 | −270.11 | no |

Modes that are imaginary or under 0.1 THz are left out of the sums, and take their entropy with them. So the fit uses the longest run of volumes round the static one in which a real lowest mode keeps a third of its frequency, the share that is left out changes by under 0.05%, the cell relaxed, and the results lie on smooth curves.

The static energy is fitted by a third-order Birch–Murnaghan curve, which gives the calculated pressures within 0.01 GPa, and the phonons' free energy by a parabola, which misses it at 300 K by at most 0.030 meV per atom. Their sum F is least at the equilibrium volume. There B = V·∂²F/∂V², α = (∂s/∂V)/B with s the entropy, and Cp = Cv + T·V·B·α².

| T (K) | Volume (Å³/atom) | B (GPa) | α volume (10⁻⁶/K) | The same to first order | Cp (J/(K mol of atoms)) |
| --- | --- | --- | --- | --- | --- |
| 0 | 12.9324 | 42.4 | 0.0 | 0.0 | 0.000 |
| 50 | 12.9419 | 42.5 | 33.4 | 35.3 | 7.828 |
| 75 | 12.9545 | 42.6 | 43.4 | 46.6 | 10.296 |
| 100 | 12.9696 | 42.7 | 49.2 | 53.7 | 12.135 |
| 125 | 12.9862 | 42.9 | 52.8 | 58.5 | 13.614 |
| 150 | 13.0038 | 43.0 | 55.1 | 61.9 | 14.843 |
| 200 | 13.0404 | 43.3 | 57.0 | 66.4 | 16.790 |
| 250 | 13.0777 | 43.7 | 57.2 | 69.0 | 18.289 |
| 300 | 13.1149 | 44.1 | 56.4 | 70.8 | 19.486 |
| 350 | 13.1517 | 44.6 | 55.2 | 72.0 | 20.454 |
| 400 | 13.1874 | 45.1 | 53.6 | 72.9 | 21.240 |
| 450 | 13.2223 | 45.7 | 51.9 | 73.6 | 21.878 |
| 500 | 13.2560 | 46.4 | 50.1 | 74.2 | 22.398 |

By 600 K the least free energy has left the volumes in the fit, and no value is given.

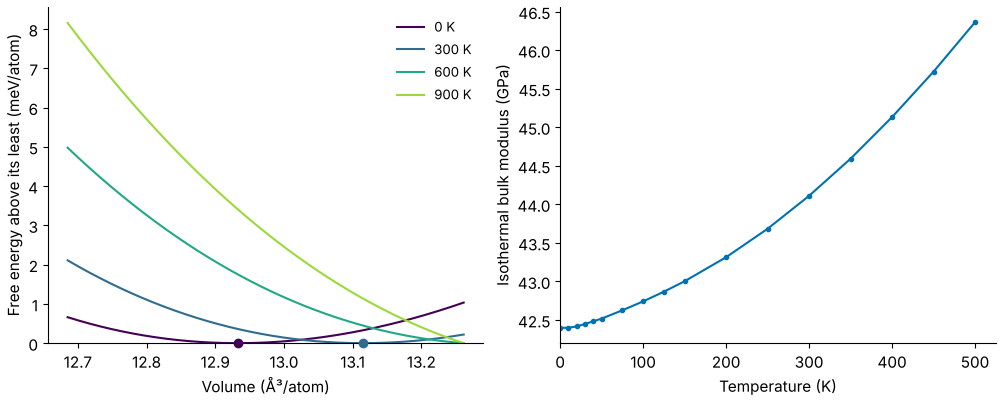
The fitted quasi-harmonic free energy of S38 against volume, each curve measured from its own lowest value, with a dot on each minimum that lies inside the range (left). The bulk modulus is the curvature at the minimum (right).

### Error bars

The first-order calculation was repeated with a supercell of 1440 atoms, a mesh of 6×6×4 and strains of ±1.0%. Its lowest mode is 0.13i THz. At 300 K the two runs give the following.

| Run | α along a (10⁻⁶/K) | along b | along c | α volume | γ = αBV/Cv | Static B (GPa) | Cp (J/(K mol of atoms)) | Entropy (J/(K mol of atoms)) |
| --- | --- | --- | --- | --- | --- | --- | --- | --- |
| Main | 9.39 | 33.41 | 22.86 | 70.80 | 1.21 | 42.26 | 19.67 | 29.92 |
| Repeated | −12.44 | 35.56 | 47.65 | 73.01 | 1.24 | 42.19 | 19.81 | 29.91 |

The fit over volume was repeated without an outer volume.

| Fit | B (GPa) | α volume (10⁻⁶/K) |
| --- | --- | --- |
| All volumes | 44.11 | 56.42 |
| Without the smallest | 40.93 | 61.49 |

The potential was tested against r²SCAN+rVV10 in a cell of 30 atoms of S38, at rest and with every atom moved at random by about 0.06 Å along each axis, one way and then the opposite way. The part of the forces that changes sign is harmonic, and the part that keeps its sign is anharmonic.

| Part | DFT's rms force (eV/Å) | The potential's over DFT's, by least squares | Rms miss |
| --- | --- | --- | --- |
| Harmonic | 1.2693 | 1.04 | 5% |
| Anharmonic | 0.3918 | 1.03 | 4% |

Scaling each set of constants to match DFT gives a further row. The expansion goes as the cubic constants over the square of the harmonic ones, γ as their plain ratio, B as the harmonic ones, and the entropy as −1.5R times their logarithm.

| Value | Source | Arithmetic | Change |
| --- | --- | --- | --- |
| Volume expansion, first order (10⁻⁶/K) | supercell, mesh and strain | 73.01 − 70.80 | 2.21 |
| Volume expansion, first order (10⁻⁶/K) | the two theories | 56.42 − 70.80 | −14.38 |
| Volume expansion, first order (10⁻⁶/K) | the potential against DFT | 70.80 × (1.04²/1.03 − 1) | 3.55 |
| Volume expansion, quasi-harmonic over volume (10⁻⁶/K) | the two theories | 70.80 − 56.42 | 14.38 |
| Volume expansion, quasi-harmonic over volume (10⁻⁶/K) | the fit's range | 61.49 − 56.42 | 5.07 |
| Volume expansion, quasi-harmonic over volume (10⁻⁶/K) | the potential against DFT | 56.42 × (1.04²/1.03 − 1) | 2.83 |
| Grüneisen parameter, αBV/Cv | supercell, mesh and strain | 1.24 − 1.21 | 0.03 |
| Grüneisen parameter, αBV/Cv | the two theories | −14.38 × 0.0171, which is BV/Cv in 10⁶ K | −0.25 |
| Grüneisen parameter, αBV/Cv | the potential against DFT | 1.21 × (1.04/1.03 − 1) | 0.01 |
| Cp (J/(K mol of atoms)) | supercell, mesh and strain | 19.81 − 19.67 | 0.14 |
| Cp (J/(K mol of atoms)) | the expansion's bar | 2 × 14.98/83.79 × 0.58, which is Cp − Cv; 83.79 is the sum of the principal expansions without their signs | 0.21 |
| Vibrational entropy (J/(K mol of atoms)) | supercell, mesh and strain | 29.91 − 29.92 | −0.01 |
| Vibrational entropy (J/(K mol of atoms)) | the potential against DFT | 1.5R × ln 1.04 | 0.49 |
| Static bulk modulus (GPa) | supercell, mesh and strain | 42.19 − 42.26 | −0.07 |
| Static bulk modulus (GPa) | the potential against DFT | 42.26 × (1/1.04 − 1) | −1.63 |
| Bulk modulus, quasi-harmonic over volume (GPa) | the fit's range | 40.93 − 44.11 | −3.18 |
| Bulk modulus, quasi-harmonic over volume (GPa) | the potential against DFT | 44.11 × (1/1.04 − 1) | −1.70 |

A value's bar is the root of the sum of the squares of its changes, and at least one in the last place that is printed.

## The polymorph's values

| At 300 K | Value | Error bar | The bar covers |
| --- | --- | --- | --- |
| Volume expansion, first order (10⁻⁶/K) | 70.8 | ±15.0 | supercell, mesh and strain; the two theories; the potential against DFT |
| Volume expansion, quasi-harmonic over volume (10⁻⁶/K) | 56.4 | ±15.5 | the two theories; the fit's range; the potential against DFT |
| Grüneisen parameter, αBV/Cv | 1.21 | ±0.25 | supercell, mesh and strain; the two theories; the potential against DFT |
| Cp (J/(K mol of atoms)) | 19.67 | ±0.25 | supercell, mesh and strain; the expansion's bar |
| Vibrational entropy (J/(K mol of atoms)) | 29.92 | ±0.49 | supercell, mesh and strain; the potential against DFT |
| Static bulk modulus (GPa) | 42.3 | ±1.6 | supercell, mesh and strain; the potential against DFT |
| Bulk modulus, quasi-harmonic over volume (GPa) | 44.1 | ±3.6 | the fit's range; the potential against DFT |
| Cp (J/(g K)) | 0.475 | ±0.006 | supercell, mesh and strain; the expansion's bar |
| Debye temperature of the hot limit, from the mean square frequency (K) | 911 | not calculated | nothing |

The linear expansion of S38 at 300 K, to first order and in 10⁻⁶/K, is:

| Run | Along a | Along b | Along c | Least principal value | Middle | Greatest |
| --- | --- | --- | --- | --- | --- | --- |
| Main | 9.4 | 33.4 | 22.9 | −6.5 | 23.3 | 54.0 |
| Repeated with other settings | −12.4 | 35.6 | 47.7 | −20.4 | 39.0 | 54.4 |

As a test, six supercells were drawn from the harmonic phonons' own distribution of displacements, with zero-point motion. This is the rms force that the harmonic constants miss in them, as a share of the whole, at the first of 100, 300 and 600 K where it passes 40%. The test's supercell is smaller than the phonons', and has harmonic constants of its own. A large share need not shift an element's mean frequency much.

| T (K) | All atoms of S38 | B | O | F | Ag |
| --- | --- | --- | --- | --- | --- |
| 300 | 44% | 27% | 33% | 56% | 62% |

No bar covers anharmonicity beyond the quasi-harmonic level or the functional's error. The test against DFT enters only as overall ratios of the forces in a fixed cell, and strains nothing, so the potential's error can be far over these bars, most of all in the bulk modulus. For these phonons DFT's structure of S38 was relaxed afresh in the learned potential, which changed it by 4.7% in volume and up to 0.55 Å in an atom's place. The phonons are those of the result, which can differ from the search's structure too. With the force constants interpolated between the supercell's own wave vectors, S38 has imaginary modes down to 0.11i THz, which are left out of any sum that meets them. At q = (0, −1/8, 0) in the conventional cell's reciprocal axes, interpolation gives 0.11i THz, and a supercell that holds that wave vector gives 0.23 THz. So that mode is an artefact of the interpolation. In S38 44% of the rms force at 300 K isn't harmonic, so its values at that temperature and above are rough. No separate long-range electric term is added to the phonons, so the splitting of longitudinal from transverse optical modes is missing at Γ and rough near it. Values above room temperature assume that the phase survives.


The quasi-harmonic bulk modulus rises on warming here, which is suspect. The scan over volume keeps the shape of least static
  energy at each volume, and not that of least free energy. In another structure, where that was tested by freeing all six
  strains, it had left the expansion above 300 K too low. So the quasi-harmonic values are rough, most of all when hot.